# Inelastic neutron scattering: Mn5Co3F26, polymorph F1

The nominal charges in Mn5Co3F26 are Mn +4, Co +2 and F -1.

The phonons here are calculated in the learned interatomic potential that was used for the structure search.

A neutron that creates a phonon loses that phonon's energy, so the scattering at each momentum transfer Q maps the spectrum. For one mode of angular frequency ω and eigenvector e, the strength is |Σ b·exp(−Q·U·Q/2)·(Q·e)/√m|²·(n + 1)·ħ/(2ω). Σ runs over the primitive cell's N atoms, b is the natural element's coherent scattering length in pymatgen's table, U the atom's mean square displacement, m its mass and n the mode's occupation. The dynamical matrix is taken at Q with the atoms' positions in its phases, so e already holds the phase factor through which the atoms interfere. S(Q, E) is the sum of the strengths in an energy bin, averaged over the directions of Q, and divided by N and by the bin's width. Modes under 0.1 THz are left out.

Polymorph F1 is an ensemble of orderings. This covers ordering F1-5 (P1, 34 atoms), ordering F1-1 (P1, 34 atoms) and ordering F1-7 (P1, 34 atoms), which stand for 51%, 42% and 6% of its weight at 300 K, each for itself and for any uncalculated orderings that are assigned to it.

## Ordering F1-5

The phonons are the learned potential's, from a supercell of 408 atoms. In each of 40 shells of Q, 0.25 1/Å thick, 100 vectors were drawn at random. The table gives S(Q, E) in thousandths of fm² per meV and atom, averaged over ranges of Q in 1/Å. Empty rows are skipped. Below the optical modes the scattering comes from few of the vectors, and is the least sure. Warming fills the low modes, but its thermal factor also weakens every one-phonon line, so the warm spectrum can lie under the cold one at high energies.

| Energy (meV) | 20 K, Q 0 to 2 | 20 K, Q 2 to 4 | 20 K, Q 4 to 6 | 20 K, Q 6 to 8 | 20 K, Q 8 to 10 | 300 K, Q 2 to 10 |
| --- | --- | --- | --- | --- | --- | --- |
| 0.0 to 2.5 | 0.1 | 9.2 | 23.9 | 6.8 | 27.3 | 107.8 |
| 2.5 to 5.0 | 0.3 | 5.7 | 17.1 | 29.2 | 63.0 | 115.2 |
| 5.0 to 7.6 | 0.3 | 11.3 | 25.6 | 49.5 | 73.2 | 113.7 |
| 7.6 to 10.1 | 0.8 | 23.6 | 50.4 | 90.3 | 129.3 | 155.1 |
| 10.1 to 12.6 | 1.0 | 29.3 | 71.0 | 113.5 | 160.3 | 165.5 |
| 12.6 to 15.1 | 1.4 | 34.8 | 86.0 | 150.3 | 192.9 | 172.9 |
| 15.1 to 17.7 | 1.4 | 31.8 | 79.4 | 131.6 | 182.2 | 140.0 |
| 17.7 to 20.2 | 1.6 | 29.9 | 75.0 | 124.3 | 175.3 | 120.5 |
| 20.2 to 22.7 | 2.0 | 28.5 | 71.2 | 114.5 | 171.1 | 104.2 |
| 22.7 to 25.2 | 2.2 | 22.1 | 53.9 | 89.3 | 136.8 | 78.0 |
| 25.2 to 27.8 | 2.2 | 17.3 | 44.8 | 80.3 | 118.7 | 64.2 |
| 27.8 to 30.3 | 2.8 | 20.1 | 52.1 | 89.0 | 129.8 | 67.7 |
| 30.3 to 32.8 | 2.8 | 14.6 | 38.8 | 66.8 | 98.8 | 48.8 |
| 32.8 to 35.3 | 2.8 | 12.5 | 33.6 | 55.8 | 84.8 | 40.6 |
| 35.3 to 37.9 | 3.3 | 12.4 | 32.8 | 63.8 | 87.4 | 40.7 |
| 37.9 to 40.4 | 2.5 | 10.9 | 26.4 | 50.4 | 71.7 | 32.5 |
| 40.4 to 42.9 | 2.6 | 10.3 | 25.8 | 50.9 | 74.8 | 32.2 |
| 42.9 to 45.4 | 1.3 | 5.9 | 15.1 | 28.9 | 42.9 | 18.6 |
| 45.4 to 48.0 | 1.4 | 6.5 | 16.5 | 30.0 | 45.8 | 19.8 |
| 48.0 to 50.5 | 1.1 | 5.4 | 14.0 | 25.3 | 38.9 | 16.6 |
| 50.5 to 53.0 | 0.5 | 2.9 | 8.0 | 14.0 | 19.6 | 8.8 |
| 53.0 to 55.5 | 0.0 | 0.1 | 0.3 | 0.4 | 1.1 | 0.3 |
| 55.5 to 58.1 | 0.2 | 2.1 | 5.6 | 9.9 | 14.0 | 6.3 |
| 58.1 to 60.6 | 0.2 | 1.8 | 5.5 | 9.7 | 13.7 | 6.0 |
| 60.6 to 63.1 | 0.1 | 1.5 | 3.2 | 6.5 | 8.2 | 3.7 |
| 63.1 to 65.6 | 0.6 | 5.5 | 13.8 | 25.1 | 35.9 | 15.4 |
| 65.6 to 68.2 | 0.4 | 3.3 | 7.9 | 15.0 | 22.1 | 9.1 |
| 68.2 to 70.7 | 0.3 | 2.1 | 5.1 | 9.9 | 14.1 | 5.9 |
| 70.7 to 73.2 | 0.5 | 2.8 | 7.3 | 13.3 | 19.2 | 8.0 |
| 73.2 to 75.7 | 0.5 | 2.1 | 5.7 | 11.1 | 15.9 | 6.4 |
| 75.7 to 78.3 | 1.0 | 3.5 | 9.7 | 17.3 | 26.9 | 10.5 |
| 78.3 to 80.8 | 0.9 | 2.8 | 7.9 | 14.3 | 21.1 | 8.5 |
| 80.8 to 83.3 | 0.3 | 0.8 | 2.2 | 4.7 | 6.8 | 2.7 |
| 83.3 to 85.8 | 0.0 | 0.0 | 0.0 | 0.2 | 0.2 | 0.1 |
| 90.9 to 93.4 | 0.4 | 2.8 | 7.5 | 13.2 | 20.8 | 6.9 |
| 93.4 to 95.9 | 0.1 | 0.8 | 2.1 | 4.1 | 5.4 | 2.0 |
| 95.9 to 98.5 | 0.0 | 0.2 | 0.6 | 0.9 | 1.5 | 0.5 |

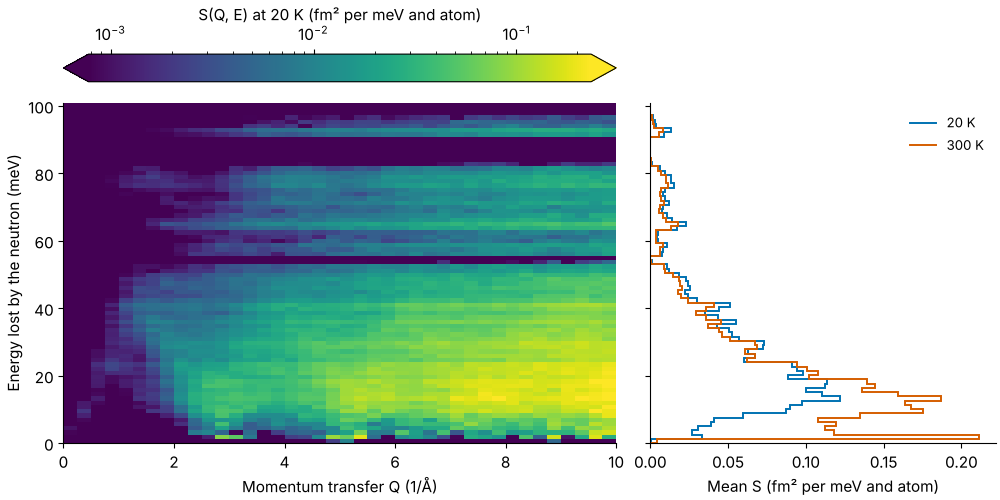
The coherent one-phonon scattering by a powder of ordering F1-5 at 20 K (left, on a logarithmic scale), and its mean over Q from 2 to 10 1/Å at two temperatures (right). The speckle comes from sampling 100 vectors in each shell of Q.

These are the peaks of the mean spectrum at 20 K. A peak is a bin, 1.26 meV wide, that stands over three combined standard errors above the dip between it and any higher one. The search starts after the first bin that lies wholly above 0.1 THz, and at most the ten highest are listed.

| Energy (meV) | THz | S (fm² per meV and atom) | Standard error of S over ten batches of directions |
| --- | --- | --- | --- |
| 13.3 | 3.21 | 0.1217 | ±0.0027 |
| 18.3 | 4.43 | 0.1135 | ±0.0011 |
| 20.8 | 5.04 | 0.0981 | ±0.0016 |
| 29.7 | 7.17 | 0.0731 | ±0.0010 |
| 36.0 | 8.70 | 0.0548 | ±0.0009 |
| 41.0 | 9.92 | 0.0511 | ±0.0006 |
| 46.1 | 11.14 | 0.0255 | ±0.0004 |
| 65.0 | 15.72 | 0.0230 | ±0.0005 |
| 76.4 | 18.47 | 0.0155 | ±0.0002 |
| 92.8 | 22.44 | 0.0133 | ±0.0004 |

## Ordering F1-1

The phonons are the learned potential's, from a supercell of 408 atoms. In each of 40 shells of Q, 0.25 1/Å thick, 100 vectors were drawn at random. The table gives S(Q, E) in thousandths of fm² per meV and atom, averaged over ranges of Q in 1/Å. Empty rows are skipped. Below the optical modes the scattering comes from few of the vectors, and is the least sure. Warming fills the low modes, but its thermal factor also weakens every one-phonon line, so the warm spectrum can lie under the cold one at high energies.

| Energy (meV) | 20 K, Q 0 to 2 | 20 K, Q 2 to 4 | 20 K, Q 4 to 6 | 20 K, Q 6 to 8 | 20 K, Q 8 to 10 | 300 K, Q 2 to 10 |
| --- | --- | --- | --- | --- | --- | --- |
| 0.0 to 2.5 | 0.1 | 9.5 | 27.6 | 9.5 | 25.2 | 120.3 |
| 2.5 to 5.0 | 0.3 | 5.5 | 14.9 | 29.5 | 65.9 | 114.7 |
| 5.0 to 7.5 | 0.4 | 12.8 | 29.6 | 56.5 | 83.0 | 127.7 |
| 7.5 to 10.0 | 0.8 | 25.5 | 54.6 | 93.0 | 128.2 | 164.7 |
| 10.0 to 12.5 | 1.0 | 28.0 | 67.7 | 110.3 | 161.8 | 161.7 |
| 12.5 to 15.0 | 1.2 | 36.1 | 83.7 | 145.8 | 198.1 | 172.4 |
| 15.0 to 17.5 | 1.5 | 35.2 | 86.6 | 145.6 | 204.3 | 153.6 |
| 17.5 to 20.0 | 1.7 | 31.8 | 80.6 | 129.8 | 193.8 | 127.9 |
| 20.0 to 22.5 | 2.0 | 25.6 | 63.2 | 97.1 | 145.7 | 88.5 |
| 22.5 to 24.9 | 2.3 | 22.1 | 53.3 | 90.7 | 134.6 | 77.1 |
| 24.9 to 27.4 | 1.7 | 14.9 | 38.1 | 65.5 | 97.3 | 52.6 |
| 27.4 to 29.9 | 2.1 | 18.1 | 47.0 | 82.9 | 119.5 | 61.8 |
| 29.9 to 32.4 | 2.7 | 16.3 | 44.1 | 75.1 | 108.9 | 54.2 |
| 32.4 to 34.9 | 2.1 | 10.5 | 27.1 | 47.4 | 71.9 | 33.8 |
| 34.9 to 37.4 | 3.6 | 14.5 | 39.1 | 71.1 | 101.4 | 46.8 |
| 37.4 to 39.9 | 1.9 | 8.0 | 20.8 | 41.3 | 57.8 | 26.0 |
| 39.9 to 42.4 | 3.7 | 13.9 | 33.9 | 67.6 | 95.6 | 41.8 |
| 42.4 to 44.9 | 1.7 | 7.0 | 18.2 | 34.8 | 51.0 | 22.0 |
| 44.9 to 47.4 | 1.8 | 6.3 | 16.9 | 29.5 | 46.8 | 19.7 |
| 47.4 to 49.9 | 2.0 | 6.3 | 17.7 | 30.1 | 47.2 | 19.7 |
| 49.9 to 52.4 | 0.3 | 2.0 | 4.7 | 8.5 | 13.9 | 5.5 |
| 52.4 to 54.9 | 0.1 | 0.5 | 1.4 | 2.8 | 3.9 | 1.6 |
| 54.9 to 57.4 | 0.1 | 0.6 | 1.6 | 3.2 | 4.2 | 1.8 |
| 57.4 to 59.9 | 0.1 | 0.9 | 2.2 | 4.2 | 6.1 | 2.5 |
| 59.9 to 62.4 | 0.0 | 0.4 | 1.0 | 1.7 | 2.4 | 1.0 |
| 62.4 to 64.9 | 0.2 | 4.0 | 10.4 | 18.0 | 26.8 | 11.2 |
| 64.9 to 67.4 | 0.4 | 5.0 | 12.8 | 24.3 | 34.3 | 14.4 |
| 67.4 to 69.9 | 0.4 | 3.6 | 8.5 | 16.3 | 22.8 | 9.6 |
| 69.9 to 72.3 | 0.3 | 2.9 | 7.6 | 13.8 | 18.9 | 8.0 |
| 72.3 to 74.8 | 0.7 | 3.3 | 8.7 | 16.9 | 25.1 | 9.9 |
| 74.8 to 77.3 | 1.1 | 3.8 | 10.4 | 19.9 | 28.0 | 11.4 |
| 77.3 to 79.8 | 0.7 | 2.5 | 7.6 | 13.6 | 19.4 | 7.9 |
| 79.8 to 82.3 | 0.4 | 1.6 | 4.5 | 8.5 | 11.7 | 4.9 |
| 82.3 to 84.8 | 0.1 | 0.6 | 1.5 | 2.4 | 3.3 | 1.4 |
| 89.8 to 92.3 | 0.4 | 2.7 | 6.8 | 12.5 | 18.9 | 6.3 |
| 92.3 to 94.8 | 0.2 | 1.1 | 2.6 | 4.9 | 7.3 | 2.5 |
| 94.8 to 97.3 | 0.0 | 0.2 | 0.7 | 1.1 | 1.5 | 0.5 |

These are the peaks of the mean spectrum at 20 K. A peak is a bin, 1.25 meV wide, that stands over three combined standard errors above the dip between it and any higher one. The search starts after the first bin that lies wholly above 0.1 THz, and at most the ten highest are listed.

| Energy (meV) | THz | S (fm² per meV and atom) | Standard error of S over ten batches of directions |
| --- | --- | --- | --- |
| 16.8 | 4.07 | 0.1274 | ±0.0015 |
| 23.1 | 5.58 | 0.0902 | ±0.0009 |
| 29.3 | 7.09 | 0.0711 | ±0.0009 |
| 36.8 | 8.90 | 0.0579 | ±0.0012 |
| 40.5 | 9.80 | 0.0614 | ±0.0012 |
| 48.0 | 11.61 | 0.0306 | ±0.0006 |
| 65.5 | 15.83 | 0.0199 | ±0.0005 |
| 74.2 | 17.95 | 0.0147 | ±0.0003 |
| 76.7 | 18.55 | 0.0177 | ±0.0003 |
| 91.7 | 22.17 | 0.0176 | ±0.0004 |

## Ordering F1-7

The phonons are the learned potential's, from a supercell of 408 atoms. In each of 40 shells of Q, 0.25 1/Å thick, 100 vectors were drawn at random. The table gives S(Q, E) in thousandths of fm² per meV and atom, averaged over ranges of Q in 1/Å. Empty rows are skipped. Below the optical modes the scattering comes from few of the vectors, and is the least sure. Warming fills the low modes, but its thermal factor also weakens every one-phonon line, so the warm spectrum can lie under the cold one at high energies.

| Energy (meV) | 20 K, Q 0 to 2 | 20 K, Q 2 to 4 | 20 K, Q 4 to 6 | 20 K, Q 6 to 8 | 20 K, Q 8 to 10 | 300 K, Q 2 to 10 |
| --- | --- | --- | --- | --- | --- | --- |
| 0.0 to 2.5 | 0.1 | 6.1 | 20.2 | 10.5 | 10.6 | 83.8 |
| 2.5 to 5.1 | 0.2 | 9.0 | 12.7 | 32.7 | 65.8 | 121.9 |
| 5.1 to 7.6 | 0.3 | 10.9 | 26.0 | 51.8 | 77.2 | 118.5 |
| 7.6 to 10.1 | 0.7 | 23.2 | 52.7 | 93.3 | 129.7 | 160.0 |
| 10.1 to 12.6 | 0.9 | 30.5 | 73.2 | 118.3 | 174.4 | 175.2 |
| 12.6 to 15.2 | 1.3 | 36.4 | 86.7 | 147.6 | 190.1 | 173.3 |
| 15.2 to 17.7 | 1.5 | 38.3 | 88.3 | 154.9 | 217.6 | 164.2 |
| 17.7 to 20.2 | 1.7 | 30.6 | 72.0 | 114.7 | 170.4 | 115.4 |
| 20.2 to 22.8 | 1.9 | 21.6 | 52.9 | 81.4 | 124.8 | 74.6 |
| 22.8 to 25.3 | 1.8 | 16.7 | 41.0 | 72.9 | 104.2 | 60.2 |
| 25.3 to 27.8 | 1.4 | 14.4 | 37.8 | 66.7 | 98.4 | 52.4 |
| 27.8 to 30.3 | 1.9 | 17.4 | 46.9 | 80.3 | 123.2 | 61.4 |
| 30.3 to 32.9 | 2.5 | 15.3 | 38.9 | 69.5 | 105.5 | 50.9 |
| 32.9 to 35.4 | 1.8 | 8.8 | 24.1 | 41.3 | 60.1 | 28.8 |
| 35.4 to 37.9 | 4.0 | 15.6 | 43.3 | 80.0 | 115.4 | 52.6 |
| 37.9 to 40.5 | 2.3 | 9.8 | 24.5 | 46.6 | 64.9 | 29.6 |
| 40.5 to 43.0 | 3.3 | 12.2 | 30.7 | 58.7 | 81.8 | 36.9 |
| 43.0 to 45.5 | 1.9 | 7.0 | 18.7 | 37.0 | 54.9 | 23.3 |
| 45.5 to 48.1 | 1.9 | 6.9 | 17.6 | 31.7 | 50.2 | 21.0 |
| 48.1 to 50.6 | 1.9 | 6.2 | 17.8 | 29.8 | 48.2 | 19.9 |
| 50.6 to 53.1 | 0.3 | 0.9 | 2.5 | 4.7 | 7.5 | 2.9 |
| 55.6 to 58.2 | 0.0 | 0.1 | 0.2 | 0.4 | 0.7 | 0.2 |
| 58.2 to 60.7 | 0.0 | 0.3 | 1.0 | 1.8 | 2.5 | 1.0 |
| 60.7 to 63.2 | 0.1 | 2.6 | 6.3 | 11.1 | 15.5 | 6.8 |
| 63.2 to 65.8 | 0.3 | 5.7 | 15.9 | 28.6 | 39.2 | 17.1 |
| 65.8 to 68.3 | 0.4 | 4.9 | 11.8 | 22.0 | 29.6 | 13.0 |
| 68.3 to 70.8 | 0.3 | 2.8 | 6.6 | 11.4 | 17.8 | 7.2 |
| 70.8 to 73.3 | 0.5 | 3.4 | 8.6 | 15.6 | 22.6 | 9.4 |
| 73.3 to 75.9 | 1.0 | 3.5 | 10.1 | 18.7 | 28.1 | 11.2 |
| 75.9 to 78.4 | 1.2 | 4.1 | 11.1 | 22.2 | 31.1 | 12.6 |
| 78.4 to 80.9 | 0.5 | 2.3 | 5.8 | 10.5 | 15.8 | 6.3 |
| 80.9 to 83.5 | 0.2 | 1.1 | 3.1 | 4.8 | 6.9 | 2.9 |
| 83.5 to 86.0 | 0.0 | 0.0 | 0.2 | 0.5 | 0.4 | 0.2 |
| 88.5 to 91.0 | 0.0 | 0.1 | 0.2 | 0.4 | 0.6 | 0.2 |
| 91.0 to 93.6 | 0.4 | 2.9 | 7.3 | 13.1 | 20.1 | 6.8 |
| 93.6 to 96.1 | 0.1 | 0.7 | 1.8 | 3.4 | 4.8 | 1.7 |
| 96.1 to 98.6 | 0.0 | 0.2 | 0.6 | 1.1 | 1.7 | 0.6 |

These are the peaks of the mean spectrum at 20 K. A peak is a bin, 1.26 meV wide, that stands over three combined standard errors above the dip between it and any higher one. The search starts after the first bin that lies wholly above 0.1 THz, and at most the ten highest are listed.

| Energy (meV) | THz | S (fm² per meV and atom) | Standard error of S over ten batches of directions |
| --- | --- | --- | --- |
| 13.3 | 3.21 | 0.1199 | ±0.0029 |
| 17.1 | 4.13 | 0.1410 | ±0.0022 |
| 29.7 | 7.19 | 0.0748 | ±0.0011 |
| 37.3 | 9.02 | 0.0671 | ±0.0014 |
| 41.1 | 9.94 | 0.0577 | ±0.0010 |
| 48.7 | 11.77 | 0.0300 | ±0.0006 |
| 65.1 | 15.75 | 0.0234 | ±0.0003 |
| 71.4 | 17.28 | 0.0164 | ±0.0003 |
| 76.5 | 18.50 | 0.0223 | ±0.0005 |
| 92.9 | 22.47 | 0.0113 | ±0.0002 |

## Limits

As a test, six supercells were drawn from the harmonic phonons' own distribution of displacements, with zero-point motion. This is the rms force that the harmonic constants miss in them, as a share of the whole, at the first of 100, 300 and 600 K where it passes 40%. A large share need not shift an element's mean frequency much.

| T (K) | All atoms of ordering F1-1 | F | Mn | Co |
| --- | --- | --- | --- | --- |
| 600 | 37% | 37% | 34% | 44% |

| T (K) | All atoms of ordering F1-7 | F | Mn | Co |
| --- | --- | --- | --- | --- |
| 600 | 34% | 34% | 31% | 43% |

The bars cover the sampling alone. Incoherent scattering, absorption, scattering by several phonons and the modes' widths are left out, as is which Q and E an instrument can reach. For Co in ordering F1-1 44% of the rms force isn't harmonic at 600 K, so that element's motion is rough from there. For Co in ordering F1-7 43% of the rms force isn't harmonic at 600 K, so that element's motion is rough from there. No separate long-range electric term is added to the phonons, so the splitting of longitudinal from transverse optical modes is missing at Γ and rough near it. The potential has no spins, and magnetic scattering is left out.
